# Carrier masses and polarons: Mg3TeI10, polymorph S1

The bands are VASP's, in r²SCAN, with a Hubbard U where the polymorph has one.

The nominal charges in Mg3TeI10 are Mg +2, Te +4 and I -1.

## Carrier masses and polarons of Mg3TeI10 (S1)

The values are those of state S1, which stands for the polymorph.

### The bands

The cell, in Å, is the one relaxed in r²SCAN+rVV10, with 28 atoms. Tensors below are in its Cartesian frame, directions in square brackets are the nearest short multiples of its vectors, within 8°, and k-points are fractions of its reciprocal vectors.

```
    7.2246    -0.0003    -0.0144
   -3.6127    10.4397    -0.0060
   -2.4124    -4.1951    13.8016
```

The density was found in r²SCAN without spin–orbit coupling, in VASP, with plane waves to 500 eV on a 4×3×2 mesh. rVV10, which serves the forces, is left out.

VASP printed these iterations, with the energy, its change and the residuals:

```
       N       E                     dE             d eps       ncg     rms          rms(c)
DAV:   1    -0.590292912528E+03   -0.59029E+03   -0.61359E+00  3170   0.757E+00    0.556E+00
DAV:   2    -0.590096336091E+03    0.19658E+00   -0.62575E-01  3380   0.216E+00    0.697E+00
DAV:   3    -0.590098115213E+03   -0.17791E-02   -0.70381E-02  3760   0.575E-01    0.565E+00
DAV:   4    -0.590072994064E+03    0.25121E-01   -0.52448E-02  3390   0.601E-01    0.202E+00
DAV:   5    -0.590073812828E+03   -0.81876E-03   -0.20601E-02  3630   0.307E-01    0.762E-01
DAV:   6    -0.590073627781E+03    0.18505E-03   -0.81274E-04  3570   0.730E-02    0.583E-01
DAV:   7    -0.590073426248E+03    0.20153E-03   -0.51145E-04  3520   0.623E-02    0.305E-01
DAV:   8    -0.590073450779E+03   -0.24530E-04   -0.68351E-04  3570   0.625E-02    0.144E-01
DAV:   9    -0.590073435095E+03    0.15683E-04   -0.12165E-04  2840   0.326E-02    0.106E-01
DAV:  10    -0.590073437368E+03   -0.22728E-05   -0.29486E-05  1960   0.125E-02
   1 F= -.59007344E+03 E0= -.59007344E+03  d E =-.660529E-19
```

Transport needs the bands' slopes within a few kT of each edge, which a uniform mesh smooths over where a valley is narrow. So the levels were found on a 6×4×4 mesh. No band bends sharply enough near an edge to need a finer spacing there. The mesh has 52 distinct k-points. 26 valence and 6 conduction bands come within 1.2 eV of the edges, and BoltzTraP2 fitted each by a Fourier series that reaches 102 Å in real space. The density, the levels and the fit took 8 minutes on 60 CPUs.

These are the levels in eV that VASP returned at those k-points, beginning with the nearest to either edge. V1 is the highest valence level and C1 the lowest conduction level.

| k | V3 | V2 | V1 | C1 | C2 | C3 |
| --- | --- | --- | --- | --- | --- | --- |
| (0, 0, 0) | 2.0206 | 2.0623 | 2.1267 | 4.3149 | 4.3389 | 4.3596 |
| (0, 0, 0.25) | 2.0044 | 2.0593 | 2.1168 | 4.3254 | 4.3321 | 4.3511 |
| (0, 0, 0.5) | 2.0007 | 2.0570 | 2.1031 | 4.3254 | 4.3324 | 4.3476 |
| (0.167, 0, 0) | 2.0011 | 2.0435 | 2.1031 | 4.2305 | 4.3586 | 4.4769 |
| (0.333, −0.25, −0.25) | 1.8972 | 2.0268 | 2.0745 | 4.2289 | 4.3021 | 4.5042 |
| (0.167, 0, 0.25) | 1.9853 | 2.0288 | 2.0938 | 4.2317 | 4.3545 | 4.4763 |
| (0.167, 0, −0.25) | 2.0065 | 2.0515 | 2.0918 | 4.2317 | 4.3538 | 4.4799 |
| (0.333, 0, 0.25) | 1.9082 | 1.9926 | 2.0313 | 4.2320 | 4.3327 | 4.4912 |
| (0.167, 0, 0.5) | 1.9885 | 2.0385 | 2.0843 | 4.2326 | 4.3507 | 4.4787 |
| (0.333, −0.25, 0) | 1.9291 | 2.0338 | 2.0811 | 4.2335 | 4.3061 | 4.4975 |
| (0.333, −0.25, 0.5) | 1.8808 | 2.0073 | 2.0714 | 4.2336 | 4.2876 | 4.5095 |
| (0.333, 0, 0.5) | 1.9096 | 1.9976 | 2.0396 | 4.2348 | 4.3274 | 4.4901 |
| (0.333, −0.25, 0.25) | 1.9032 | 2.0117 | 2.0777 | 4.2368 | 4.2935 | 4.5027 |
| (0.167, −0.25, −0.25) | 1.9785 | 2.0488 | 2.0608 | 4.2385 | 4.3404 | 4.4560 |
| (0.333, 0, 0) | 1.9290 | 2.0036 | 2.0514 | 4.2421 | 4.3299 | 4.4863 |
| (0.167, −0.25, 0) | 1.9766 | 2.0524 | 2.0689 | 4.2424 | 4.3524 | 4.4501 |
| (0.333, 0, −0.25) | 1.9350 | 2.0007 | 2.0636 | 4.2439 | 4.3254 | 4.4857 |
| (0.167, −0.25, 0.5) | 1.9589 | 2.0363 | 2.0612 | 4.2471 | 4.3380 | 4.4517 |
| (0.167, −0.25, 0.25) | 1.9514 | 2.0425 | 2.0609 | 4.2500 | 4.3504 | 4.4465 |
| (0.167, 0.25, −0.25) | 1.9157 | 1.9947 | 2.0730 | 4.2764 | 4.3044 | 4.4757 |
| (0.167, 0.5, 0) | 1.9380 | 1.9806 | 2.0698 | 4.2685 | 4.2926 | 4.5002 |
| (0.167, 0.5, 0.5) | 1.9067 | 1.9544 | 2.0687 | 4.2757 | 4.3131 | 4.4819 |
| (0.167, 0.5, −0.25) | 1.9298 | 1.9722 | 2.0683 | 4.2621 | 4.3033 | 4.4989 |
| (0.167, 0.5, 0.25) | 1.9168 | 1.9580 | 2.0666 | 4.2841 | 4.3006 | 4.4817 |
| (0.167, 0.25, 0.5) | 1.9082 | 1.9665 | 2.0652 | 4.2835 | 4.3066 | 4.4710 |
| (0.167, 0.25, 0) | 1.9155 | 1.9858 | 2.0621 | 4.2762 | 4.2911 | 4.4775 |
| (0.167, 0.25, 0.25) | 1.9246 | 1.9684 | 2.0603 | 4.2763 | 4.2990 | 4.4737 |
| (0.5, 0.5, 0.25) | 1.9270 | 1.9532 | 1.9899 | 4.2754 | 4.3988 | 4.4601 |
| (0.5, 0.5, 0) | 1.9460 | 1.9580 | 1.9988 | 4.2757 | 4.4011 | 4.4710 |
| (0.5, 0.5, 0.5) | 1.9311 | 1.9348 | 1.9768 | 4.2764 | 4.3867 | 4.4584 |
| (0.5, 0, 0) | 1.9155 | 1.9287 | 1.9941 | 4.2793 | 4.4043 | 4.4647 |
| (0.333, 0.5, 0.5) | 1.8983 | 1.9380 | 1.9983 | 4.2818 | 4.3731 | 4.4767 |
| (0, 0.25, 0) | 1.9860 | 2.0239 | 2.0484 | 4.2995 | 4.3344 | 4.3683 |
| (0.5, 0, 0.25) | 1.9316 | 1.9515 | 1.9895 | 4.2834 | 4.3972 | 4.4587 |
| (0, 0.25, 0.25) | 1.9644 | 2.0283 | 2.0456 | 4.2932 | 4.3276 | 4.3796 |
| (0.333, 0.5, −0.25) | 1.8954 | 1.9452 | 2.0127 | 4.2851 | 4.3684 | 4.4791 |
| (0, 0.5, 0) | 1.9519 | 1.9664 | 2.0033 | 4.2860 | 4.3005 | 4.4757 |
| (0.333, 0.5, 0.25) | 1.9034 | 1.9311 | 2.0225 | 4.2863 | 4.3856 | 4.4641 |
| (0.5, 0, 0.5) | 1.9532 | 1.9556 | 1.9872 | 4.2886 | 4.3848 | 4.4567 |
| (0.5, 0.25, 0) | 1.9134 | 1.9606 | 2.0412 | 4.3182 | 4.4021 | 4.4202 |
| (0.333, 0.5, 0) | 1.8967 | 1.9384 | 2.0411 | 4.2897 | 4.3797 | 4.4664 |
| (0, 0.5, 0.25) | 1.9584 | 1.9692 | 1.9885 | 4.2898 | 4.3073 | 4.4832 |
| (0.5, 0.25, −0.25) | 1.9088 | 1.9506 | 2.0401 | 4.3115 | 4.3968 | 4.4302 |
| (0, 0.25, −0.25) | 1.9851 | 2.0216 | 2.0393 | 4.3015 | 4.3409 | 4.3780 |
| (0, 0.5, 0.5) | 1.8945 | 1.9692 | 1.9810 | 4.2929 | 4.3138 | 4.4924 |
| (0.5, 0.25, 0.25) | 1.9019 | 1.9528 | 2.0373 | 4.3261 | 4.3902 | 4.4253 |
| (0.5, 0.25, 0.5) | 1.9058 | 1.9419 | 2.0364 | 4.3211 | 4.3830 | 4.4351 |
| (0, 0.25, 0.5) | 1.9663 | 2.0261 | 2.0363 | 4.2957 | 4.3383 | 4.3860 |
| (0.333, 0.25, −0.25) | 1.8680 | 1.9547 | 2.0354 | 4.3349 | 4.3667 | 4.4590 |
| (0.333, 0.25, 0) | 1.8620 | 1.9345 | 2.0280 | 4.3243 | 4.3759 | 4.4691 |
| (0.333, 0.25, 0.5) | 1.8530 | 1.9566 | 2.0227 | 4.3387 | 4.3712 | 4.4583 |
| (0.333, 0.25, 0.25) | 1.8443 | 1.9301 | 2.0160 | 4.3282 | 4.3799 | 4.4682 |

BoltzTraP2 returned 2.1267 eV for the valence band's top and 4.2038 eV for the conduction band's bottom. Their difference is a gap of 2.077 eV, against 2.087 eV in the run that relaxed the cell, which had rVV10 and other settings. A semilocal gap is too narrow, and a hybrid functional widens it by mixing in exact exchange. In separate runs in our DFT code, the dielectric-dependent hybrid of r²SCAN made this state's gap 0.992 eV wider than r²SCAN did, so for transport the two sides were moved that much further apart. That matters only for carriers that heat excites across it, and leaves the masses as they are.

A series can swing between its points, so 32 further k-points beside the edges were calculated and kept out of the fit:

| k | V1 calculated | V1 fitted | C1 calculated | C1 fitted |
| --- | --- | --- | --- | --- |
| (0.005, −0.018, −0.011) | 2.1263 | 2.1260 | 4.3143 | 4.3147 |
| (−0.026, −0.013, 0.028) | 2.1242 | 2.1243 | 4.3005 | 4.3112 |
| (−0.016, 0.048, −0.071) | 2.1225 | 2.1209 | 4.3084 | 4.3142 |
| (−0.068, 0.088, 0.057) | 2.1124 | 2.1087 | 4.2704 | 4.2940 |
| (0.005, −0.018, 0.239) | 2.1168 | 2.1169 | 4.3222 | 4.3247 |
| (−0.026, −0.013, 0.278) | 2.1114 | 2.1123 | 4.3052 | 4.3210 |
| (−0.016, 0.048, 0.179) | 2.1203 | 2.1166 | 4.3125 | 4.3195 |
| (−0.068, 0.088, 0.307) | 2.1009 | 2.0973 | 4.2710 | 4.3002 |
| (0.005, −0.018, 0.489) | 2.1028 | 2.1027 | 4.3248 | 4.3251 |
| (−0.026, −0.013, −0.472) | 2.1012 | 2.1020 | 4.3050 | 4.3208 |
| (−0.016, 0.048, 0.429) | 2.1029 | 2.1011 | 4.3152 | 4.3224 |
| (−0.068, 0.088, −0.443) | 2.0970 | 2.0928 | 4.2755 | 4.3024 |
| (0.171, −0.018, −0.011) | 2.1059 | 2.1032 | 4.2285 | 4.2272 |
| (0.14, −0.013, 0.028) | 2.1093 | 2.1071 | 4.2348 | 4.2452 |
| (0.15, 0.048, −0.071) | 2.0922 | 2.1000 | 4.2383 | 4.2425 |
| (0.099, 0.088, 0.057) | 2.0923 | 2.0986 | 4.2562 | 4.2743 |
| (0.171, −0.018, 0.239) | 2.0986 | 2.0950 | 4.2298 | 4.2290 |
| (0.14, −0.013, 0.278) | 2.0996 | 2.0978 | 4.2363 | 4.2481 |
| (0.15, 0.048, 0.179) | 2.0856 | 2.0941 | 4.2377 | 4.2429 |
| (0.099, 0.088, 0.307) | 2.0746 | 2.0880 | 4.2578 | 4.2746 |
| (0.171, −0.018, −0.261) | 2.0945 | 2.0909 | 4.2288 | 4.2283 |
| (0.14, −0.013, −0.222) | 2.0982 | 2.0964 | 4.2361 | 4.2464 |
| (0.15, 0.048, −0.321) | 2.0759 | 2.0871 | 4.2422 | 4.2451 |
| (0.099, 0.088, −0.193) | 2.0857 | 2.0931 | 4.2615 | 4.2751 |
| (0.338, −0.018, 0.239) | 2.0391 | 2.0352 | 4.2312 | 4.2308 |
| (0.307, −0.013, 0.278) | 2.0499 | 2.0469 | 4.2300 | 4.2202 |
| (0.317, 0.048, 0.179) | 2.0176 | 2.0306 | 4.2400 | 4.2411 |
| (0.265, 0.088, 0.307) | 2.0164 | 2.0448 | 4.2472 | 4.2384 |
| (0.338, −0.268, −0.261) | 2.0694 | 2.0697 | 4.2289 | 4.2324 |
| (0.307, −0.263, −0.222) | 2.0725 | 2.0726 | 4.2254 | 4.2228 |
| (0.317, −0.202, −0.321) | 2.0834 | 2.0801 | 4.2287 | 4.2194 |
| (0.265, −0.162, −0.193) | 2.0959 | 2.0880 | 4.2211 | 4.2062 |

Over all the bands, weighted by how near each level is to its edge, the root mean square miss is 9.3 meV. The series overshoots the calculated edges by 25 meV at most.

### Valleys and band edges

A valley is a minimum of a band's distance from the gap. Minima with a barrier of under 15 meV between them count as one valley, which is placed at a point of symmetry if it holds one, and its depth is that of its lowest point. These lie within 0.3 eV of their edge. Copies are those that symmetry makes, less any that are joined in that way, and more copies or bands hold more carriers at the same energy.

| Carriers | k | Depth (eV) | Copies | Bands |
| --- | --- | --- | --- | --- |
| holes | (0, 0, 0) | 0.000 | 1 | 1 |
| holes | (0, 0, 0) | 0.059 | 1 | 1 |
| holes | (0, 0, 0) | 0.103 | 1 | 1 |
| holes | (0, 0, 0) | 0.133 | 1 | 1 |
| holes | (0, 0, 0) | 0.165 | 1 | 1 |
| holes | (0.5, 0, 0.5) | 0.174 | 1 | 1 |
| holes | (0.5, 0.5, 0) | 0.181 | 1 | 1 |
| holes | (0, 0, 0) | 0.210 | 1 | 1 |
| holes | (0.5, 0.5, 0) | 0.237 | 1 | 1 |
| holes | (0.5, 0, 0) | 0.250 | 1 | 1 |
| electrons | (0.25, −0.111, −0.278) | 0.000 | 2 | 1 |
| electrons | (−0.133, −0.389, −0.056) | 0.074 | 2 | 1 |
| electrons | (0.317, −0.222, 0.472) | 0.082 | 2 | 1 |
| electrons | (0, 0, 0.5) | 0.144 | 1 | 1 |
| electrons | (−0.483, −0.25, −0.028) | 0.215 | 2 | 1 |
| electrons | (0, 0, 0.5) | 0.266 | 1 | 1 |
| electrons | (0.483, −0.222, −0.472) | 0.279 | 2 | 1 |
| electrons | (0, 0.5, 0) | 0.287 | 1 | 1 |

The highest valence band is 0.15 eV wide among the calculated points, and the lowest conduction band 0.11 eV.

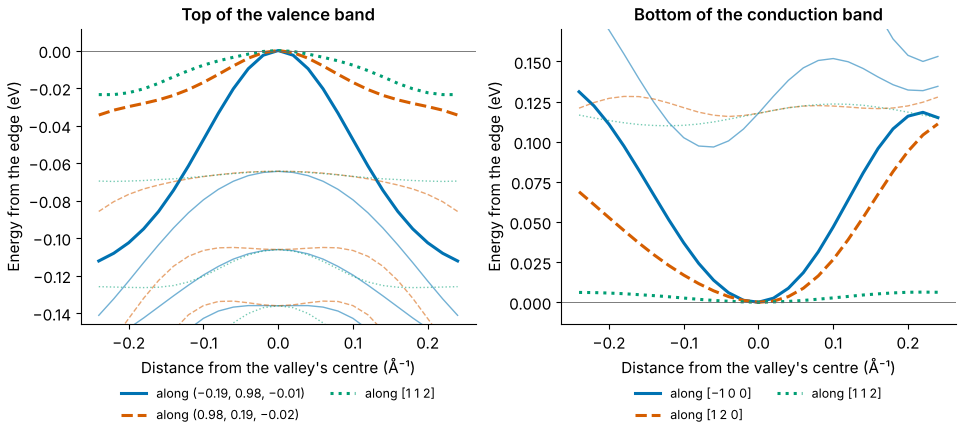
The interpolated bands of Mg3TeI10 (S1) near each edge, in r²SCAN, along the three principal axes of that side's conductivity. Thick lines are the band at the edge, and thin ones any of the next three that come into view. The two panels have their own scales.

The band at the holes' edge, in eV from that edge, through k = (0, 0, 0):

| Distance (Å⁻¹) | Along (−0.19, 0.98, −0.01) | Along (0.98, 0.19, −0.02) | Along [1 1 2] |
| --- | --- | --- | --- |
| −0.24 | −0.1122 | −0.0344 | −0.0235 |
| −0.22 | −0.1081 | −0.0318 | −0.0235 |
| −0.20 | −0.1025 | −0.0299 | −0.0225 |
| −0.18 | −0.0951 | −0.0282 | −0.0204 |
| −0.16 | −0.0858 | −0.0263 | −0.0175 |
| −0.14 | −0.0745 | −0.0239 | −0.0140 |
| −0.12 | −0.0615 | −0.0208 | −0.0107 |
| −0.10 | −0.0475 | −0.0170 | −0.0078 |
| −0.08 | −0.0334 | −0.0127 | −0.0055 |
| −0.06 | −0.0204 | −0.0082 | −0.0036 |
| −0.04 | −0.0097 | −0.0041 | −0.0019 |
| −0.02 | −0.0025 | −0.0011 | −0.0005 |
| 0.00 | 0.0000 | 0.0000 | 0.0000 |
| 0.02 | −0.0025 | −0.0011 | −0.0005 |
| 0.04 | −0.0097 | −0.0041 | −0.0019 |
| 0.06 | −0.0204 | −0.0082 | −0.0036 |
| 0.08 | −0.0334 | −0.0127 | −0.0055 |
| 0.10 | −0.0475 | −0.0170 | −0.0078 |
| 0.12 | −0.0615 | −0.0208 | −0.0107 |
| 0.14 | −0.0745 | −0.0239 | −0.0140 |
| 0.16 | −0.0858 | −0.0263 | −0.0175 |
| 0.18 | −0.0951 | −0.0282 | −0.0204 |
| 0.20 | −0.1025 | −0.0299 | −0.0225 |
| 0.22 | −0.1081 | −0.0318 | −0.0235 |
| 0.24 | −0.1122 | −0.0344 | −0.0235 |

Its rise is its mean move away from the gap at ±0.04 Å⁻¹, and a parabola has m/mₑ = 3.81 eV Å² × k² over that rise. These masses are the fitted series' at this one point, and the next section's average over all the warm carriers. A rise that is smaller than the fit's miss of 9.3 meV gives only a rough one.

| Along | Rise (meV) | Mass (mₑ) |
| --- | --- | --- |
| (−0.19, 0.98, −0.01) | 9.70 | 0.63 |
| (0.98, 0.19, −0.02) | 4.10 | 1.5 |
| [1 1 2] | 1.90 | 3.2 |

The band at the electrons' edge, in eV from that edge, through k = (0.25, −0.111, −0.278):

| Distance (Å⁻¹) | Along [−1 0 0] | Along [1 2 0] | Along [1 1 2] |
| --- | --- | --- | --- |
| −0.24 | 0.1311 | 0.0688 | 0.0061 |
| −0.22 | 0.1223 | 0.0608 | 0.0060 |
| −0.20 | 0.1109 | 0.0527 | 0.0057 |
| −0.18 | 0.0973 | 0.0447 | 0.0053 |
| −0.16 | 0.0823 | 0.0369 | 0.0047 |
| −0.14 | 0.0668 | 0.0296 | 0.0041 |
| −0.12 | 0.0514 | 0.0229 | 0.0034 |
| −0.10 | 0.0370 | 0.0169 | 0.0026 |
| −0.08 | 0.0242 | 0.0116 | 0.0018 |
| −0.06 | 0.0137 | 0.0071 | 0.0011 |
| −0.04 | 0.0059 | 0.0035 | 0.0006 |
| −0.02 | 0.0012 | 0.0011 | 0.0002 |
| 0.00 | 0.0000 | 0.0000 | 0.0000 |
| 0.02 | 0.0025 | 0.0007 | 0.0002 |
| 0.04 | 0.0087 | 0.0035 | 0.0005 |
| 0.06 | 0.0184 | 0.0087 | 0.0011 |
| 0.08 | 0.0314 | 0.0164 | 0.0019 |
| 0.10 | 0.0469 | 0.0266 | 0.0027 |
| 0.12 | 0.0637 | 0.0390 | 0.0036 |
| 0.14 | 0.0805 | 0.0528 | 0.0045 |
| 0.16 | 0.0958 | 0.0673 | 0.0052 |
| 0.18 | 0.1080 | 0.0814 | 0.0058 |
| 0.20 | 0.1159 | 0.0940 | 0.0062 |
| 0.22 | 0.1183 | 0.1042 | 0.0063 |
| 0.24 | 0.1150 | 0.1111 | 0.0062 |

Its rises and masses are found in the same way. A rise that is smaller than the fit's miss gives only a rough mass.

| Along | Rise (meV) | Mass (mₑ) |
| --- | --- | --- |
| [−1 0 0] | 7.30 | 0.84 |
| [1 2 0] | 3.50 | 1.7 |
| [1 1 2] | 0.55 | 11 |

### Effective masses

The mass that counts for conduction averages over every valley and band that the carriers occupy. With one time τ between collisions, σ = ne²τ/m, so the calculated σ/τ and n give the tensor 1/m without any knowledge of τ.

For holes at 300 K, BoltzTraP2 returned these densities and conductivities, with σ/τ in 10¹⁶ S/(m s):

| Fermi level into the band (eV) | Holes per cm³ | xx | xy | xz | yy | yz | zz |
| --- | --- | --- | --- | --- | --- | --- | --- |
| −0.250 | 1.32×10¹⁶ | 0.0087 | −0.0015 | −0.0001 | 0.0160 | −0.0002 | 0.0015 |
| −0.230 | 2.86×10¹⁶ | 0.0188 | −0.0031 | −0.0003 | 0.0346 | −0.0004 | 0.0032 |
| −0.210 | 6.20×10¹⁶ | 0.0408 | −0.0068 | −0.0006 | 0.0751 | −0.0008 | 0.0068 |
| −0.190 | 1.34×10¹⁷ | 0.0884 | −0.0148 | −0.0014 | 0.1628 | −0.0018 | 0.0149 |
| −0.170 | 2.91×10¹⁷ | 0.1916 | −0.0320 | −0.0030 | 0.3527 | −0.0038 | 0.0322 |
| −0.150 | 6.31×10¹⁷ | 0.4152 | −0.0693 | −0.0065 | 0.7641 | −0.0082 | 0.0698 |
| −0.130 | 1.37×10¹⁸ | 0.8993 | −0.1499 | −0.0141 | 1.6541 | −0.0178 | 0.1510 |
| −0.110 | 2.96×10¹⁸ | 1.9460 | −0.3234 | −0.0304 | 3.5755 | −0.0383 | 0.3264 |
| −0.090 | 6.39×10¹⁸ | 4.2023 | −0.6942 | −0.0652 | 7.7039 | −0.0821 | 0.7028 |
| −0.070 | 1.38×10¹⁹ | 9.0361 | −1.4732 | −0.1378 | 16.4867 | −0.1740 | 1.5021 |
| −0.050 | 2.94×10¹⁹ | 19.2609 | −3.0553 | −0.2837 | 34.7917 | −0.3601 | 3.1623 |
| −0.030 | 6.17×10¹⁹ | 40.3633 | −6.0553 | −0.5563 | 71.4391 | −0.7136 | 6.4670 |

Between those rows, the 1.0×10¹⁷ holes per cm³ of a net doping of 10¹⁷ have this σ/τ, in the same unit:

```
    0.065782    -0.010993    -0.001035
   -0.010993     0.121125    -0.001303
   -0.001035    -0.001303     0.011053
```

Dividing by ne²/mₑ = 0.2818, also in that unit, gives 1/m in 1/mₑ:

```
    0.23344    -0.03901    -0.00367
   -0.03901     0.42983    -0.00462
   -0.00367    -0.00462     0.03922
```

Its principal masses are 2.3 along (−0.19, 0.98, −0.01), 4.4 along (0.98, 0.19, −0.02) and 26 along [1 1 2]. The conductivity mass of grains side by side is their harmonic mean, 4.27 mₑ. The Fermi level lies 0.198 eV from the edge, inside the gap, where one parabolic band of free electrons would hold 1.20×10¹⁶ per cm³. The density-of-states mass is therefore (1.00×10¹⁷/1.20×10¹⁶)^(2/3) = 4.11 mₑ.

With four different tenths of the k-points left out of the fit, though never the two at the edges, the conductivity mass is 4.344, 4.299, 4.304 and 4.327. Its largest change, 0.074 mₑ, is taken as the error from the sampling.

For electrons at 300 K, BoltzTraP2 returned these densities and conductivities, with σ/τ in 10¹⁶ S/(m s):

| Fermi level into the band (eV) | Electrons per cm³ | xx | xy | xz | yy | yz | zz |
| --- | --- | --- | --- | --- | --- | --- | --- |
| −0.260 | 1.11×10¹⁶ | 0.0186 | −0.0003 | 0.0000 | 0.0109 | 0.0000 | 0.0004 |
| −0.240 | 2.41×10¹⁶ | 0.0403 | −0.0007 | 0.0000 | 0.0236 | 0.0000 | 0.0008 |
| −0.220 | 5.23×10¹⁶ | 0.0874 | −0.0016 | 0.0001 | 0.0511 | 0.0001 | 0.0018 |
| −0.200 | 1.13×10¹⁷ | 0.1894 | −0.0034 | 0.0001 | 0.1108 | 0.0002 | 0.0038 |
| −0.180 | 2.46×10¹⁷ | 0.4104 | −0.0073 | 0.0003 | 0.2402 | 0.0005 | 0.0082 |
| −0.160 | 5.32×10¹⁷ | 0.8890 | −0.0159 | 0.0006 | 0.5203 | 0.0011 | 0.0178 |
| −0.140 | 1.15×10¹⁸ | 1.9247 | −0.0345 | 0.0012 | 1.1266 | 0.0024 | 0.0386 |
| −0.120 | 2.49×10¹⁸ | 4.1607 | −0.0745 | 0.0026 | 2.4358 | 0.0051 | 0.0834 |
| −0.100 | 5.39×10¹⁸ | 8.9659 | −0.1607 | 0.0055 | 5.2511 | 0.0109 | 0.1799 |
| −0.080 | 1.16×10¹⁹ | 19.1920 | −0.3444 | 0.0115 | 11.2503 | 0.0227 | 0.3856 |
| −0.060 | 2.47×10¹⁹ | 40.5125 | −0.7290 | 0.0231 | 23.7933 | 0.0457 | 0.8165 |
| −0.040 | 5.16×10¹⁹ | 83.1708 | −1.5043 | 0.0428 | 49.0418 | 0.0852 | 1.6886 |

Between those rows, the 1.0×10¹⁷ electrons per cm³ of a net doping of 10¹⁷ have this σ/τ, in the same unit:

```
    0.167073    -0.002991     0.000105
   -0.002991     0.097780     0.000207
    0.000105     0.000207     0.003347
```

Dividing by ne²/mₑ = 0.2818, also in that unit, gives 1/m in 1/mₑ:

```
    0.59289    -0.01061     0.00037
   -0.01061     0.34699     0.00073
    0.00037     0.00073     0.01188
```

Its principal masses are 1.7 along [1 0 0], 2.9 along [1 2 0] and over 30 along [1 1 2]. The conductivity mass of grains side by side is their harmonic mean, 3.15 mₑ. The Fermi level lies 0.203 eV from the edge, inside the gap, where one parabolic band of free electrons would hold 9.67×10¹⁵ per cm³. The density-of-states mass is therefore (1.00×10¹⁷/9.67×10¹⁵)^(2/3) = 4.75 mₑ.

With four different tenths of the k-points left out of the fit, though never the two at the edges, the conductivity mass is 3.196, 3.335, 3.132 and 3.235. Its largest change, 0.18 mₑ, is taken as the error from the sampling. BoltzTraP2's four fits and sums, for both carriers, took 17 s on 4 CPUs (AMD EPYC).

Hotter carriers reach further from the edge, where a band is no longer a parabola and other valleys begin:

| Carriers | T (K) | Lightest | Middle | Heaviest | Conductivity mass | Density-of-states mass |
| --- | --- | --- | --- | --- | --- | --- |
| holes | 300 | 2.29 | 4.42 | 25.6 | 4.27 | 4.11 |
| holes | 600 | 4.24 | 5.69 | over 30 | 6.78 | 4.94 |
| holes | 900 | 6.28 | 7.10 | over 30 | 9.10 | 5.07 |
| electrons | 300 | 1.69 | 2.89 | over 30 | 3.15 | 4.75 |
| electrons | 600 | 3.08 | 5.06 | over 30 | 5.65 | 4.80 |
| electrons | 900 | 4.37 | 7.46 | over 30 | 8.14 | 4.59 |

### Polarons

A carrier in a polar crystal polarises the ions round it, and drags that cloud along. The coupling comes from the gap between the electronic permittivity ε∞ and the static one ε₀, which were calculated with the infrared response:

```
    5.396    -0.001    -0.060
   -0.001     5.243     0.000
   -0.060     0.000     4.400
```

```
   11.452    -0.004    -0.370
   -0.004     9.964     0.001
   -0.370     0.001     5.356
```

For long waves along x, y and z the longitudinal modes are the zeros of ε(ω), and each contributes a part of 1/ε∞ − 1/ε₀, here divided by three for the mean over the directions. The strongest are:

| Wave along | Energy (meV) | Frequency (THz) | Part of 1/ε∞ − 1/ε₀ |
| --- | --- | --- | --- |
| y | 27.8 | 6.72 | 0.0233 |
| x | 27.1 | 6.55 | 0.0118 |
| x | 28.8 | 6.97 | 0.0079 |
| z | 35.7 | 8.64 | 0.0079 |
| x | 16.5 | 3.99 | 0.0047 |
| x | 24.9 | 6.01 | 0.0028 |
| x | 28.6 | 6.91 | 0.0022 |
| y | 11.5 | 2.79 | 0.0018 |
| y | 11.5 | 2.77 | 0.0014 |
| z | 21.9 | 5.29 | 0.0013 |
| x | 28.9 | 6.98 | 0.0013 |
| z | 28.8 | 6.96 | 0.0009 |
| z | 25.5 | 6.17 | 0.0009 |
| z | 15.1 | 3.65 | 0.0009 |
| y | 23.6 | 5.70 | 0.0008 |
| x | 12.1 | 2.93 | 0.0008 |
| z | 28.3 | 6.85 | 0.0007 |
| y | 23.9 | 5.78 | 0.0007 |
| z | 4.5 | 1.08 | 0.0005 |
| y | 13.5 | 3.26 | 0.0005 |
| y | 5.0 | 1.21 | 0.0004 |

All of them add up to 0.0763. They are replaced by the one phonon that a slow carrier would absorb as often, which is 23.7 meV at 300 K.

For holes, with their conductivity mass at 300 K, Fröhlich's coupling is α = (1/ε∞ − 1/ε₀) √(m Ry/ħω) = 0.0763 × √(4.27 × 13.606/0.0237) = 3.77. Feynman's model ties the carrier by a spring to a second particle that stands for the cloud, and chooses its two frequencies v and w, in units of ω, to make the energy least. At 0 K they are 3.60 and 2.41, which binds the polaron by 94.9 meV. At 300 K the free energy is least for 9.40 and 6.10. The length √(ħ/mω) is 8.7 Å, so the radius is 8.7 × √(3v/(2(v² − w²))) = 4.6 Å. That is under 5 Å, no more than a few bonds, so the continuum fails: its binding isn't to be believed, and its mass and mobility aren't given. Such a carrier is likely to trap itself on one site and move by hopping.

For electrons, with their conductivity mass at 300 K, Fröhlich's coupling is α = (1/ε∞ − 1/ε₀) √(m Ry/ħω) = 0.0763 × √(3.15 × 13.606/0.0237) = 3.24. Feynman's model ties the carrier by a spring to a second particle that stands for the cloud, and chooses its two frequencies v and w, in units of ω, to make the energy least. At 0 K they are 3.47 and 2.52, which binds the polaron by 80.7 meV. At 300 K the free energy is least for 9.02 and 6.30. The length √(ħ/mω) is 10.1 Å, so the radius is 10.1 × √(3v/(2(v² − w²))) = 5.7 Å. That is only a few atoms, so the continuum is marginal. The mass rises by a factor of about (v/w)² = 2.05, and Hellwarth and Biaggio's formula gives a mobility of 2.0 cm²/(V s).

| Carriers | T (K) | Phonon (meV) | α | v | w | Radius (Å) | Mobility (cm²/(V s)) |
| --- | --- | --- | --- | --- | --- | --- | --- |
| holes | 300 | 23.7 | 3.77 | 9.40 | 6.10 | 4.6 | none |
| holes | 600 | 23.8 | 3.77 | 16.91 | 12.56 | 3.9 | none |
| holes | 900 | 23.7 | 3.77 | 24.42 | 19.24 | 3.5 | none |
| electrons | 300 | 23.7 | 3.24 | 9.02 | 6.30 | 5.7 | 2.0 |
| electrons | 600 | 23.8 | 3.24 | 16.46 | 12.82 | 4.9 | none |
| electrons | 900 | 23.7 | 3.24 | 23.91 | 19.55 | 4.4 | none |

The model takes one round, parabolic band, with its mass at 300 K in every row, and one phonon, and leaves out the short-range pull of the lattice, which can trap a carrier even where the radius is large.

### The undoped crystal, and its dopants

A band holds carriers as N = 2(m kT/2πħ²)^(3/2) levels at its edge would, with m the density-of-states mass above. Heat then excites nᵢ = √(N_c N_v) exp(−E_g/2kT) of each kind. The gap is 2.077 + 0.992 = 3.069 eV, with the correction from the dielectric-dependent hybrid of r²SCAN, and is kept at its value for atoms at rest. Hybrids differ in how much exact exchange they mix in, and so in the gap. In the calculation of this polymorph's optics, HSE06 widens it by 2.558 − 2.087 = 0.471 eV. That would multiply nᵢ at 300 K by exp((0.992 − 0.471) eV/2kT), which is about 24000, and shows how uncertain nᵢ is.

| T (K) | N_c (per cm³) | N_v (per cm³) | E_g/2kT | nᵢ (per cm³) | Fermi level above the valence top (eV) |
| --- | --- | --- | --- | --- | --- |
| 300 | 2.60×10²⁰ | 2.09×10²⁰ | 59.36 | 3.87×10⁻⁶ | 1.532 |
| 600 | 7.46×10²⁰ | 7.78×10²⁰ | 29.68 | 9.82×10⁷ | 1.536 |
| 900 | 1.28×10²¹ | 1.49×10²¹ | 19.79 | 3.52×10¹² | 1.540 |

A singly charged acceptor that kept the band's shape would hold one of its holes as a hydrogen atom does. With the mean static permittivity of 8.924, it is bound by 13.606 eV × 4.27/8.924² = 730 meV, at a radius of 0.529 Å × 8.924/4.27 = 1.1 Å. That is under 5 Å, too small for this picture, so the real level depends on the dopant and is likely to be deep.

A singly charged donor that kept the band's shape would hold one of its electrons as a hydrogen atom does. With the mean static permittivity of 8.924, it is bound by 13.606 eV × 3.15/8.924² = 539 meV, at a radius of 0.529 Å × 8.924/3.15 = 1.5 Å. That is under 5 Å, too small for this picture, so the real level depends on the dopant and is likely to be deep.

### Limits

A mass's error bar is its largest change when a tenth of the k-points is left out of the fit. That covers the sampling alone, and not the functional or the model. Spin–orbit coupling is left out of S1, though heavy elements make up much of a band edge in the run that relaxed the cell, so that side's mass is uncertain. No Boltzmann mobility is given for holes. The holes' conductivity mass is over 3 electron masses, so they would go only about an atomic spacing between collisions, and band transport doesn't describe them. No Boltzmann mobility is given for electrons. The electrons' conductivity mass is over 3 electron masses, so they would go only about an atomic spacing between collisions, and band transport doesn't describe them. Whether the crystal can be doped is a question for its defects.
